# Isotope shifts of the vibrations: KY6AgAuBr21, polymorph F2

The nominal charges in KY6AgAuBr21 are K +1, Y +3, Ag +1, Au +1 and Br -1.

## Ordering F2-1 (P1)

It stands for 68% of the polymorph at 300 K. Its modes are its own, so what follows isn't averaged with other orderings.

The modes are from r²SCAN+rVV10, in our DFT code.

Changing an isotope changes the masses and leaves the force constants alone, so the shifts show which atoms each line belongs to. The dynamical matrix was built again from the force constants that were calculated for the vibrations at Γ, with each of the elements below in turn given another mass, and modes were paired by the overlap of their eigenvectors. A star marks a pair whose squared overlap is under 0.7, where the new mass mixes neighbouring modes and the shift means little. The masses are physical constants.

| Element | Usual mass (amu) | Substituted mass (amu) |
| --- | --- | --- |
| K | 39.098 | 40.962 |
| Br | 79.904 | 80.916 |
| Ag | 107.868 | 108.905 |

| cm⁻¹ | Symmetry | K's share (%), and shift with ⁴¹K (cm⁻¹) | Br's share (%), and shift with ⁸¹Br (cm⁻¹) | Ag's share (%), and shift with ¹⁰⁹Ag (cm⁻¹) |
| --- | --- | --- | --- | --- |
| 14.7 | A | 3, -0.01 | 47, -0.04 | 27, -0.02 |
| 18.8 | A | 7, -0.03 | 68, -0.08 | 7, -0.01 |
| 20.9 | A | 6, -0.03 | 60, -0.08 | 13, -0.01 |
| 21.1 | A | 1, -0.01 | 67, -0.09 | 5, 0.00 |
| 22.1 | A | 4, -0.02 | 65, -0.09 | 15, -0.02 |
| 24.2 | A | 2, -0.01 | 54, -0.08 | 20, -0.02 |
| 25.1 | A | 2, -0.01 | 59, -0.09 | 23, -0.03 |
| 25.9 | A | 6, -0.04 | 63, -0.10 | 7, -0.01 |
| 26.0 | A | 7, -0.03 | 61, -0.10 | 9, -0.01 |
| 27.8 | A | 1, 0.00 | 67, -0.12 | 11, -0.02 |
| 28.1 | A | 2, -0.02 | 66, -0.12 | 10, -0.01 |
| 28.8 | A | 3, -0.02 | 65, -0.12 | 7, -0.01 |
| 29.8 | A | 6, -0.04 | 57, -0.11 | 17, -0.03 |
| 30.7 | A | 4, -0.03 | 62, -0.12 | 6, -0.01 |
| 31.2 | A | 1, -0.01 | 50, -0.10 | 16, -0.02 |
| 32.8 | A | 6, -0.04 | 62, -0.13 | 16, -0.03 |
| 35.0 | A | 1, -0.01 | 73, -0.16 | 7, -0.01 |
| 36.1 | A | 1, -0.01 | 66, -0.15 | 15, -0.03 |
| 36.4 | A | 2, -0.02 | 62, -0.14 | 20, -0.03 |
| 37.1 | A | 1, -0.01 | 64, -0.15 | 20, -0.03 |
| 37.6 | A | 2, -0.02 | 65, -0.16 | 7, -0.01 |
| 38.4 | A | 2, -0.02 | 66, -0.16 | 3, -0.01 |
| 39.3 | A | 1, -0.01 | 75, -0.19 | 2, 0.00 |
| 40.5 | A | 1, -0.01 | 77, -0.20 | 7, -0.01 |
| 41.5 | A | 0, 0.00 | 70, -0.18 | 3, -0.01 |
| 42.1 | A | 0, 0.00 | 67, -0.18 | 5, -0.01 |
| 42.3 | A | 0, 0.00 | 48, -0.13 | 6, -0.01 |
| 43.9 | A | 1, -0.01 | 57, -0.16 | 3, -0.01 |
| 44.8 | A | 1, -0.01 | 68, -0.19 | 5, -0.01 |
| 45.5 | A | 1, -0.01 | 60, -0.17 | 2, -0.01 |
| 46.2 | A | 1, -0.01 | 66, -0.19 | 2, 0.00 |
| 46.8 | A | 0, 0.00 | 72, -0.22 | 2, 0.00 |
| 46.8 | A | 1, -0.01 | 65, -0.19 | 2, 0.00 |
| 47.9 | A | 2, -0.02 | 74, -0.22 | 5, -0.01 |
| 48.2 | A | 1, -0.02 | 82, -0.25 | 4, -0.01 |
| 48.5 | A | 4, -0.05 | 76, -0.23 | 2, 0.00 |
| 49.0 | A | 0, 0.00 | 87, -0.27 | 1, 0.00 |
| 50.0 | A | 1, -0.02 | 77, -0.24 | 2, 0.00 |
| 50.2 | A | 1, -0.02 | 69, -0.22 | 2, 0.00 |
| 51.3 | A | 1, -0.01 | 78, -0.25 | 2, 0.00 |
| 51.4 | A | 1, -0.01 | 76, -0.25 | 4, -0.01 |
| 51.7 | A | 1, -0.01 | 78, -0.25 | 1, 0.00 |
| 52.8 | A | 1, -0.01 | 72, -0.24 | 3, -0.01 |
| 53.3 | A | 2, -0.03 | 66, -0.22 | 4, -0.01 |
| 54.6 | A | 3, -0.04 | 84, -0.29 | 2, -0.01 |
| 54.7 | A | 0, 0.00 | 73, -0.25 | 1, 0.00 |
| 54.8 | A | 2, -0.02 | 85, -0.29 | 1, 0.00 |
| 55.3 | A | 0, 0.00 | 83, -0.29 | 2, 0.00 |
| 55.7 | A | 1, -0.01 | 81, -0.28 | 1, 0.00 |
| 56.8 | A | 2, -0.02 | 76, -0.27 | 2, -0.01 |
| 57.2 | A | 1, -0.01 | 87, -0.31 | 3, -0.01 |
| 58.0 | A | 1, -0.01 | 85, -0.31 | 2, 0.00 |
| 58.8 | A | 2, -0.03 | 85, -0.31 | 2, 0.00 |
| 59.1 | A | 1, -0.02 | 89, -0.33 | 1, 0.00 |
| 59.7 | A | 4, -0.05 | 84, -0.31 | 2, 0.00 |
| 60.3 | A | 4, -0.06 | 78, -0.29 | 1, 0.00 |
| 61.9 | A | 1, -0.02 | 89, -0.35 | 1, 0.00 |
| 64.0 | A | 1, -0.02 | 82, -0.33 | 1, 0.00 |
| 65.5 | A | 1, -0.02 | 83, -0.34 | 1, 0.00 |
| 67.3 | A | 1, -0.02 | 85, -0.36 | 1, 0.00 |
| 67.8 | A | 2, -0.03 | 87, -0.37 | 2, -0.01 |
| 68.5 | A | 2, -0.02 | 83, -0.36 | 2, -0.01 |
| 69.9 | A | 1, -0.01 | 79, -0.35 | 2, -0.01 |
| 71.5 | A | 1, -0.02 | 87, -0.39 | 0, 0.00 |
| 72.2 | A | 1, -0.03 | 84, -0.38 | 2, -0.01 |
| 72.5 | A | 1, -0.02 | 84, -0.38 | 1, 0.00 |
| 73.7 | A | 1, -0.02 | 83, -0.39 | 1, 0.00 |
| 74.0 | A | 2, -0.03 | 85, -0.39 | 1, 0.00 |
| 74.7 | A | 4, -0.08 | 84, -0.40 | 0, 0.00 |
| 77.2 | A | 1, -0.01 | 88, -0.43 | 1, 0.00 |
| 77.7 | A | 2, -0.03 | 88, -0.43 | 0, 0.00 |
| 78.7 | A | 3, -0.05 | 81, -0.40 | 1, 0.00 |
| 80.8 | A | 3, -0.05 | 80, -0.40 | 1, 0.00 |
| 81.8 | A | 3, -0.05 | 82, -0.42 | 0, 0.00 |
| 84.5 | A | 1, -0.03 | 75, -0.40 | 2, -0.01 |
| 85.5 | A | 1, -0.02 | 75, -0.40 | 1, 0.00 |
| 86.9 | A | 0, 0.00 | 79, -0.43 | 2, -0.01 |
| 88.6 | A | 1, -0.03 | 74, -0.41 | 1, -0.01 |
| 89.9 | A | 1, -0.02 | 79, -0.45 | 2, -0.01 |
| 92.3 | A | 2, -0.06 | 74, -0.43 | 4, -0.02 |
| 92.9 | A | 2, -0.05 | 82, -0.48 | 4, -0.02 |
| 93.9 | A | 1, -0.02 | 73, -0.43 | 4, -0.02 |
| 95.2 | A | 1, -0.03 | 78, -0.47 | 3, -0.01 |
| 95.9 | A | 2, -0.06 | 64, -0.39 | 8, -0.04 |
| 97.0 | A | 0, 0.00 | 71, -0.44 | 4, -0.02 |
| 97.8 | A | 3, -0.07 | 73, -0.45 | 6, -0.03 |
| 99.1 | A | 2, -0.05 | 75, -0.47 | 5, -0.02 |
| 99.3 | A | 0, 0.00 | 78, -0.49 | 5, -0.02 |
| 99.8 | A | 1, -0.03 | 75, -0.47 | 8, -0.04 |
| 101.5 | A | 1, -0.02 | 78, -0.50 | 4, -0.02 |
| 101.7 | A | 1, -0.02 | 55, -0.35 | 18, -0.09 |
| 114.9 | A | 3, -0.09 | 62, -0.45 | 34, -0.19 |
| 118.0 | A | 43, -1.17 | 54, -0.41 | 2, -0.01 |
| 119.5 | A | 3, -0.30* | 92, -0.69 | 2, -0.01 |
| 120.6 | A | 37, -0.87* | 58, -0.44 | 4, -0.02 |
| 122.2 | A | 4, -0.12 | 87, -0.66 | 6, -0.04 |
| 122.4 | A | 6, -0.08 | 84, -0.64 | 6, -0.04 |
| 123.7 | A | 1, -0.01 | 97, -0.75 | 1, 0.00 |
| 124.2 | A | 0, -0.01 | 94, -0.73 | 3, -0.02 |
| 124.4 | A | 0, -0.01 | 96, -0.75 | 1, -0.01 |
| 125.0 | A | 0, -0.01 | 96, -0.75 | 2, -0.01 |
| 125.7 | A | 1, -0.02 | 95, -0.75 | 1, -0.01 |
| 126.1 | A | 1, -0.02 | 95, -0.75 | 2, -0.01 |
| 127.6 | A | 1, -0.02 | 96, -0.77 | 1, 0.00 |
| 127.8 | A | 0, -0.01 | 96, -0.77 | 1, 0.00 |
| 128.4 | A | 0, 0.00 | 96, -0.78 | 1, -0.01 |
| 129.0 | A | 0, -0.01 | 98, -0.79 | 0, 0.00 |
| 129.9 | A | 0, -0.01 | 93, -0.76 | 4, -0.03 |
| 130.3 | A | 1, -0.02 | 92, -0.75 | 4, -0.03 |
| 130.8 | A | 1, -0.03 | 97, -0.80 | 0, 0.00 |
| 132.2 | A | 1, -0.02 | 96, -0.80 | 0, 0.00 |
| 133.1 | A | 1, -0.02 | 92, -0.77 | 4, -0.03 |
| 134.3 | A | 0, -0.01 | 97, -0.81 | 1, 0.00 |
| 134.8 | A | 1, -0.03 | 94, -0.80 | 2, -0.01 |
| 135.3 | A | 1, -0.03 | 95, -0.81 | 1, 0.00 |
| 136.2 | A | 1, -0.05 | 96, -0.82 | 0, 0.00 |
| 136.8 | A | 0, -0.01 | 93, -0.80 | 5, -0.03 |
| 138.5 | A | 0, -0.01 | 96, -0.84 | 1, 0.00 |
| 139.2 | A | 1, -0.02 | 96, -0.84 | 1, -0.01 |
| 141.1 | A | 0, -0.02 | 98, -0.86 | 0, 0.00 |
| 144.8 | A | 3, -0.10 | 73, -0.66 | 19, -0.13 |
| 150.5 | A | 56, -2.13 | 41, -0.41 | 0, 0.00 |
| 152.9 | A | 12, -0.44 | 82, -0.79 | 0, 0.00 |
| 153.3 | A | 5, -0.23 | 91, -0.87 | 0, 0.00 |
| 154.1 | A | 7, -0.30 | 88, -0.86 | 0, 0.00 |
| 154.9 | A | 11, -0.52 | 73, -0.72 | 0, 0.00 |
| 155.7 | A | 3, -0.11 | 86, -0.85 | 0, 0.00 |
| 156.1 | A | 2, -0.22* | 94, -0.93 | 0, 0.00 |
| 156.9 | A | 4, -0.04 | 92, -0.91 | 0, 0.00 |
| 157.2 | A | 17, -0.86* | 75, -0.79 | 0, 0.00 |
| 157.7 | A | 9, -0.14 | 80, -0.80 | 1, 0.00 |
| 158.2 | A | 8, -0.13 | 84, -0.79 | 0, 0.00 |
| 159.0 | A | 3, -0.20 | 92, -0.91 | 0, 0.00 |
| 160.0 | A | 7, -0.57* | 77, -0.78 | 0, 0.00 |
| 160.8 | A | 5, -0.06* | 86, -0.86 | 0, 0.00 |
| 161.7 | A | 16, -1.35* | 64, -0.64 | 1, -0.01 |
| 161.8 | A | 27, -0.58* | 49, -0.48 | 0, 0.00 |
| 163.5 | A | 31, -0.71 | 45, -0.46 | 0, 0.00 |
| 164.9 | A | 33, -0.93 | 59, -0.58 | 0, 0.00 |
| 165.7 | A | 16, -0.51 | 62, -0.63 | 0, 0.00 |
| 169.0 | A | 6, -0.16 | 50, -0.53 | 0, 0.00 |
| 171.0 | A | 1, -0.03 | 49, -0.52 | 0, 0.00 |
| 173.5 | A | 0, -0.01 | 51, -0.56 | 0, 0.00 |
| 175.1 | A | 1, -0.02 | 47, -0.52 | 0, 0.00 |
| 176.1 | A | 2, -0.07 | 48, -0.53 | 0, 0.00 |
| 179.3 | A | 3, -0.10 | 44, -0.49 | 0, 0.00 |
| 180.6 | A | 3, -0.10 | 43, -0.49 | 0, 0.00 |
| 181.8 | A | 1, -0.02 | 47, -0.53 | 0, 0.00 |
| 182.9 | A | 9, -0.33 | 42, -0.48 | 0, 0.00 |
| 186.7 | A | 2, -0.09 | 50, -0.60 | 0, 0.00 |
| 187.5 | A | 1, -0.05 | 46, -0.54 | 1, -0.01 |
| 188.9 | A | 2, -0.08 | 54, -0.65 | 0, 0.00 |
| 191.7 | A | 1, -0.03 | 63, -0.76 | 1, 0.00 |
| 193.8 | A | 1, -0.04 | 47, -0.56 | 0, 0.00 |
| 197.7 | A | 1, -0.03 | 73, -0.92 | 0, 0.00 |
| 198.8 | A | 1, -0.03 | 40, -0.50 | 0, 0.00 |
| 202.7 | A | 0, -0.02 | 47, -0.59 | 0, 0.00 |
| 203.8 | A | 1, -0.02 | 45, -0.57 | 0, 0.00 |
| 205.6 | A | 1, -0.04 | 37, -0.47 | 0, 0.00 |
| 207.4 | A | 1, -0.02 | 35, -0.46 | 0, 0.00 |
| 209.5 | A | 1, -0.03 | 37, -0.49 | 0, 0.00 |
| 210.5 | A | 0, -0.02 | 40, -0.53 | 0, 0.00 |
| 210.7 | A | 0, -0.02 | 37, -0.47 | 0, 0.00 |
| 212.1 | A | 0, -0.02 | 35, -0.46 | 0, 0.00 |
| 212.8 | A | 0, -0.01 | 36, -0.48 | 0, 0.00 |
| 214.7 | A | 0, -0.01 | 32, -0.43 | 0, 0.00 |
| 214.8 | A | 1, -0.03 | 32, -0.43 | 0, 0.00 |
| 216.4 | A | 0, -0.01 | 33, -0.45 | 0, 0.00 |
| 220.3 | A | 0, -0.02 | 33, -0.46 | 0, 0.00 |
| 222.9 | A | 1, -0.03 | 32, -0.45 | 0, 0.00 |
| 223.0 | A | 0, -0.01 | 33, -0.46 | 0, 0.00 |
| 224.4 | A | 1, -0.04 | 30, -0.42 | 0, 0.00 |
| 226.0 | A | 0, -0.02 | 33, -0.47 | 0, 0.00 |
| 228.9 | A | 0, -0.01 | 34, -0.48 | 0, 0.00 |
| 232.5 | A | 0, -0.02 | 32, -0.46 | 0, 0.00 |
| 236.2 | A | 0, 0.00 | 57, -0.84 | 0, 0.00 |
| 246.5 | A | 0, 0.00 | 59, -0.91 | 0, 0.00 |

For a small change of mass, or a mode that the element dominates, and unless the mode mixes with a near one of its own symmetry, a shift is close to ω[√(1 − s(1 − m/m′)) − 1], where m and m′ are the two masses and s is the element's share of the kinetic energy. That is exact for a diatomic molecule, and for any mode to first order in the change of mass. For the mode at 151 cm⁻¹ (A) with ⁴¹K that is 150.5 × [√(1 − 0.558 × 0.0455) − 1] = -1.92 cm⁻¹, against -2.13 from the whole matrix. The shifts are harmonic, and leave out the change of volume and the disorder of a mixture of isotopes.

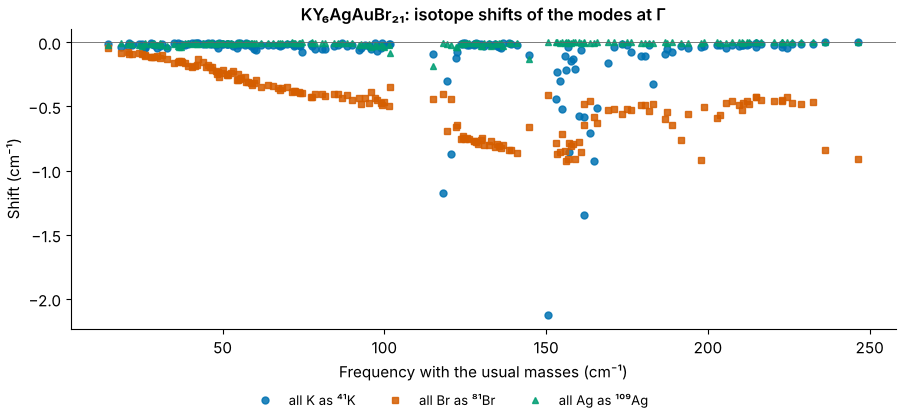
How far each real mode at Γ of ordering F2-1 (P1) moves when all atoms of one element are given another isotope's mass.

## Ordering F2-2 (P1)

It stands for 32% of the polymorph at 300 K. Its modes are its own, so what follows isn't averaged with other orderings.

The modes are from r²SCAN+rVV10, in our DFT code.

Changing an isotope changes the masses and leaves the force constants alone, so the shifts show which atoms each line belongs to. The dynamical matrix was built again from the force constants that were calculated for the vibrations at Γ, with each of the elements below in turn given another mass, and modes were paired by the overlap of their eigenvectors. A star marks a pair whose squared overlap is under 0.7, where the new mass mixes neighbouring modes and the shift means little. The masses are physical constants.

| Element | Usual mass (amu) | Substituted mass (amu) |
| --- | --- | --- |
| K | 39.098 | 40.962 |
| Br | 79.904 | 80.916 |
| Ag | 107.868 | 108.905 |

| cm⁻¹ | Symmetry | K's share (%), and shift with ⁴¹K (cm⁻¹) | Br's share (%), and shift with ⁸¹Br (cm⁻¹) | Ag's share (%), and shift with ¹⁰⁹Ag (cm⁻¹) |
| --- | --- | --- | --- | --- |
| 12.4 | A | 24, -0.07 | 70, -0.05 | 1, 0.00 |
| 16.1 | A | 19, -0.07 | 71, -0.07 | 1, 0.00 |
| 16.9 | A | 1, 0.00 | 56, -0.06 | 19, -0.02 |
| 20.0 | A | 1, -0.01 | 54, -0.07 | 31, -0.03 |
| 21.0 | A | 1, -0.01 | 62, -0.08 | 18, -0.02 |
| 22.3 | A | 2, -0.01 | 56, -0.08 | 23, -0.02 |
| 24.2 | A | 1, 0.00 | 61, -0.09 | 13, -0.02 |
| 25.5 | A | 1, -0.01 | 61, -0.10 | 10, -0.01 |
| 26.8 | A | 1, 0.00 | 57, -0.10 | 13, -0.02 |
| 27.9 | A | 2, -0.01 | 69, -0.12 | 5, -0.01 |
| 28.3 | A | 2, -0.01 | 67, -0.12 | 6, -0.01 |
| 28.8 | A | 2, -0.01 | 63, -0.11 | 9, -0.01 |
| 29.5 | A | 1, 0.00 | 66, -0.12 | 13, -0.02 |
| 30.3 | A | 1, -0.01 | 56, -0.11 | 11, -0.02 |
| 30.8 | A | 2, -0.01 | 58, -0.11 | 8, -0.01 |
| 33.6 | A | 1, -0.01 | 57, -0.12 | 18, -0.03 |
| 34.0 | A | 2, -0.01 | 58, -0.12 | 22, -0.04 |
| 34.5 | A | 1, 0.00 | 64, -0.14 | 14, -0.02 |
| 35.4 | A | 0, 0.00 | 67, -0.15 | 10, -0.02 |
| 36.6 | A | 0, 0.00 | 62, -0.14 | 15, -0.03 |
| 37.8 | A | 2, -0.02 | 70, -0.17 | 7, -0.01 |
| 38.9 | A | 0, 0.00 | 74, -0.18 | 3, -0.01 |
| 39.3 | A | 1, -0.01 | 73, -0.18 | 5, -0.01 |
| 39.7 | A | 0, 0.00 | 62, -0.15 | 15, -0.03 |
| 41.1 | A | 2, -0.02 | 63, -0.16 | 9, -0.02 |
| 42.1 | A | 1, -0.01 | 57, -0.15 | 11, -0.02 |
| 43.1 | A | 1, -0.01 | 54, -0.15 | 4, -0.01 |
| 43.8 | A | 1, -0.01 | 64, -0.18 | 4, -0.01 |
| 44.7 | A | 1, -0.01 | 74, -0.21 | 8, -0.02 |
| 45.5 | A | 1, -0.01 | 69, -0.20 | 5, -0.01 |
| 45.8 | A | 1, -0.01 | 69, -0.20 | 3, -0.01 |
| 46.0 | A | 1, -0.01 | 73, -0.21 | 5, -0.01 |
| 47.0 | A | 1, -0.01 | 74, -0.22 | 1, 0.00 |
| 47.3 | A | 2, -0.02 | 70, -0.21 | 6, -0.01 |
| 47.9 | A | 0, -0.01 | 72, -0.22 | 4, -0.01 |
| 48.2 | A | 0, 0.00 | 75, -0.23 | 3, -0.01 |
| 48.8 | A | 1, -0.01 | 84, -0.26 | 1, 0.00 |
| 49.2 | A | 3, -0.03 | 68, -0.21 | 3, -0.01 |
| 50.1 | A | 2, -0.03 | 72, -0.23 | 3, -0.01 |
| 50.8 | A | 0, 0.00 | 67, -0.21 | 9, -0.02 |
| 51.1 | A | 2, -0.02 | 79, -0.25 | 1, 0.00 |
| 51.3 | A | 2, -0.03 | 77, -0.25 | 1, 0.00 |
| 52.6 | A | 1, -0.02 | 74, -0.24 | 1, 0.00 |
| 53.4 | A | 1, -0.01 | 79, -0.27 | 2, 0.00 |
| 53.6 | A | 1, -0.01 | 73, -0.25 | 1, 0.00 |
| 54.2 | A | 2, -0.02 | 84, -0.28 | 1, 0.00 |
| 55.0 | A | 0, -0.01 | 87, -0.30 | 0, 0.00 |
| 55.5 | A | 2, -0.02 | 80, -0.28 | 1, 0.00 |
| 56.5 | A | 1, -0.01 | 77, -0.27 | 1, 0.00 |
| 57.1 | A | 3, -0.04 | 80, -0.28 | 1, 0.00 |
| 57.7 | A | 2, -0.02 | 82, -0.30 | 1, 0.00 |
| 58.8 | A | 0, -0.01 | 78, -0.29 | 1, 0.00 |
| 59.4 | A | 2, -0.02 | 85, -0.32 | 0, 0.00 |
| 60.3 | A | 3, -0.05 | 85, -0.32 | 0, 0.00 |
| 61.3 | A | 3, -0.05 | 87, -0.34 | 0, 0.00 |
| 62.6 | A | 1, -0.01 | 78, -0.30 | 1, 0.00 |
| 63.4 | A | 2, -0.02 | 84, -0.34 | 1, 0.00 |
| 64.4 | A | 1, -0.01 | 83, -0.33 | 1, 0.00 |
| 65.9 | A | 1, -0.01 | 83, -0.34 | 3, -0.01 |
| 67.0 | A | 2, -0.02 | 86, -0.36 | 2, -0.01 |
| 68.0 | A | 1, -0.01 | 82, -0.35 | 1, 0.00 |
| 69.2 | A | 0, 0.00 | 85, -0.37 | 2, -0.01 |
| 71.4 | A | 2, -0.04 | 86, -0.39 | 1, 0.00 |
| 72.1 | A | 1, -0.01 | 85, -0.39 | 1, 0.00 |
| 72.8 | A | 2, -0.03 | 86, -0.39 | 1, 0.00 |
| 73.0 | A | 2, -0.03 | 83, -0.38 | 1, 0.00 |
| 73.6 | A | 1, -0.02 | 83, -0.38 | 1, 0.00 |
| 75.4 | A | 2, -0.03 | 89, -0.42 | 0, 0.00 |
| 77.5 | A | 1, -0.02 | 89, -0.43 | 1, 0.00 |
| 78.0 | A | 0, 0.00 | 82, -0.40 | 4, -0.01 |
| 79.2 | A | 1, -0.02 | 87, -0.43 | 0, 0.00 |
| 80.4 | A | 2, -0.04 | 84, -0.43 | 1, 0.00 |
| 81.4 | A | 1, -0.02 | 85, -0.44 | 0, 0.00 |
| 81.8 | A | 1, -0.02 | 85, -0.43 | 4, -0.02 |
| 82.6 | A | 2, -0.04 | 82, -0.42 | 5, -0.02 |
| 84.5 | A | 1, -0.02 | 78, -0.41 | 2, -0.01 |
| 86.1 | A | 1, -0.01 | 75, -0.41 | 4, -0.02 |
| 87.7 | A | 0, 0.00 | 79, -0.44 | 3, -0.01 |
| 89.6 | A | 1, -0.02 | 78, -0.44 | 2, -0.01 |
| 90.9 | A | 0, -0.01 | 74, -0.43 | 5, -0.02 |
| 91.3 | A | 1, -0.02 | 82, -0.47 | 2, -0.01 |
| 91.9 | A | 2, -0.03 | 82, -0.47 | 1, 0.00 |
| 93.4 | A | 1, -0.01 | 77, -0.45 | 4, -0.02 |
| 95.1 | A | 0, -0.01 | 61, -0.36 | 14, -0.06 |
| 96.2 | A | 2, -0.04 | 81, -0.49 | 2, -0.01 |
| 97.2 | A | 0, 0.00 | 77, -0.47 | 1, 0.00 |
| 97.9 | A | 0, 0.00 | 78, -0.48 | 2, -0.01 |
| 99.2 | A | 0, -0.01 | 72, -0.45 | 1, 0.00 |
| 99.5 | A | 0, -0.01 | 72, -0.45 | 2, -0.01 |
| 101.1 | A | 0, -0.01 | 84, -0.53 | 0, 0.00 |
| 102.2 | A | 0, 0.00 | 68, -0.43 | 10, -0.05 |
| 108.8 | A | 0, 0.00 | 78, -0.53 | 19, -0.10 |
| 113.6 | A | 1, -0.04 | 79, -0.56 | 16, -0.08 |
| 119.3 | A | 3, -0.10 | 59, -0.44 | 34, -0.20 |
| 122.9 | A | 10, -0.38 | 88, -0.69 | 0, 0.00 |
| 123.5 | A | 0, 0.00 | 95, -0.74 | 2, -0.01 |
| 124.0 | A | 0, -0.01 | 97, -0.76 | 1, -0.01 |
| 124.7 | A | 1, -0.05 | 95, -0.74 | 2, -0.01 |
| 125.1 | A | 1, 0.05* | 95, -0.75 | 2, -0.01 |
| 125.8 | A | 23, -0.79* | 75, -0.61 | 1, 0.00 |
| 126.3 | A | 2, -0.12 | 93, -0.73 | 3, -0.02 |
| 126.6 | A | 7, -0.20* | 91, -0.72 | 0, 0.00 |
| 126.9 | A | 5, -0.15 | 93, -0.75 | 1, 0.00 |
| 127.8 | A | 2, -0.10 | 95, -0.76 | 0, 0.00 |
| 128.0 | A | 0, -0.01 | 95, -0.77 | 3, -0.02 |
| 128.7 | A | 2, -0.07 | 95, -0.77 | 2, -0.01 |
| 129.0 | A | 11, -0.41* | 86, -0.69 | 1, -0.01 |
| 129.2 | A | 14, -0.29* | 84, -0.68 | 0, 0.00 |
| 130.5 | A | 15, -0.36 | 83, -0.68 | 0, 0.00 |
| 131.2 | A | 10, -0.20 | 87, -0.71 | 0, 0.00 |
| 131.9 | A | 1, -0.01 | 95, -0.79 | 1, -0.01 |
| 133.4 | A | 3, -0.07 | 95, -0.79 | 1, 0.00 |
| 134.2 | A | 1, -0.04 | 93, -0.78 | 3, -0.02 |
| 134.6 | A | 4, -0.12 | 92, -0.78 | 1, -0.01 |
| 135.4 | A | 5, -0.14 | 88, -0.74 | 3, -0.02 |
| 135.8 | A | 7, -0.14 | 90, -0.76 | 0, 0.00 |
| 136.3 | A | 1, -0.03 | 96, -0.82 | 1, 0.00 |
| 138.2 | A | 1, -0.02 | 94, -0.82 | 3, -0.02 |
| 139.7 | A | 0, -0.01 | 96, -0.84 | 2, -0.01 |
| 140.2 | A | 0, -0.01 | 96, -0.85 | 0, 0.00 |
| 141.2 | A | 1, -0.02 | 84, -0.74 | 12, -0.08 |
| 150.2 | A | 56, -2.18 | 40, -0.44 | 0, 0.00 |
| 151.2 | A | 8, -0.12 | 85, -0.76 | 0, 0.00 |
| 152.7 | A | 7, -0.47 | 86, -0.83 | 0, 0.00 |
| 154.8 | A | 9, -0.67* | 84, -0.84 | 0, 0.00 |
| 155.8 | A | 5, -0.12* | 87, -0.87 | 0, 0.00 |
| 156.1 | A | 3, 0.00 | 93, -0.92 | 0, 0.00 |
| 156.4 | A | 14, -1.23* | 73, -0.78 | 0, 0.00 |
| 156.6 | A | 11, -0.29* | 80, -0.81 | 0, 0.00 |
| 156.8 | A | 18, -0.15* | 79, -0.71 | 0, 0.00 |
| 157.6 | A | 9, -0.17 | 80, -0.77 | 0, 0.00 |
| 158.3 | A | 4, -0.35* | 87, -0.88 | 0, 0.00 |
| 158.9 | A | 1, 0.01 | 96, -0.96 | 0, 0.00 |
| 159.2 | A | 20, -0.66* | 73, -0.74 | 0, 0.00 |
| 160.1 | A | 8, -0.22 | 76, -0.76 | 0, 0.00 |
| 161.0 | A | 1, -0.06 | 69, -0.69 | 0, 0.00 |
| 161.4 | A | 4, -0.14 | 73, -0.71 | 0, 0.00 |
| 162.0 | A | 12, -0.34 | 60, -0.60 | 0, 0.00 |
| 163.6 | A | 29, -0.92 | 59, -0.59 | 0, 0.00 |
| 168.0 | A | 50, -1.97 | 37, -0.39 | 0, 0.00 |
| 168.5 | A | 6, -0.16 | 49, -0.51 | 0, 0.00 |
| 170.5 | A | 1, -0.03 | 50, -0.53 | 0, 0.00 |
| 171.9 | A | 4, -0.10 | 48, -0.51 | 0, 0.00 |
| 174.3 | A | 4, -0.12 | 53, -0.58 | 0, 0.00 |
| 175.3 | A | 1, -0.04 | 46, -0.50 | 0, 0.00 |
| 178.5 | A | 6, -0.23 | 42, -0.47 | 0, 0.00 |
| 179.3 | A | 3, -0.11 | 43, -0.48 | 0, 0.00 |
| 181.0 | A | 1, -0.04 | 47, -0.54 | 0, 0.00 |
| 181.7 | A | 1, -0.05 | 46, -0.52 | 1, -0.01 |
| 183.3 | A | 3, -0.11 | 45, -0.52 | 0, 0.00 |
| 186.6 | A | 3, -0.11 | 47, -0.56 | 0, 0.00 |
| 187.5 | A | 6, -0.23 | 47, -0.55 | 0, 0.00 |
| 190.8 | A | 2, -0.06 | 70, -0.83 | 0, 0.00 |
| 192.7 | A | 1, -0.05 | 43, -0.52 | 0, 0.00 |
| 196.2 | A | 1, -0.03 | 58, -0.73 | 0, 0.00 |
| 200.8 | A | 1, -0.05 | 54, -0.68 | 0, 0.00 |
| 201.8 | A | 3, -0.13 | 41, -0.51 | 0, 0.00 |
| 203.7 | A | 0, -0.01 | 38, -0.48 | 0, 0.00 |
| 205.1 | A | 0, -0.01 | 43, -0.55 | 0, 0.00 |
| 206.7 | A | 2, -0.07 | 37, -0.48 | 0, 0.00 |
| 208.3 | A | 0, -0.02 | 36, -0.47 | 0, 0.00 |
| 209.6 | A | 0, -0.02 | 36, -0.47 | 0, 0.00 |
| 211.5 | A | 1, -0.04 | 37, -0.49 | 0, 0.00 |
| 212.6 | A | 0, -0.01 | 33, -0.44 | 0, 0.00 |
| 213.3 | A | 0, -0.01 | 34, -0.45 | 0, 0.00 |
| 214.5 | A | 0, -0.01 | 33, -0.45 | 0, 0.00 |
| 216.3 | A | 0, -0.01 | 33, -0.44 | 0, 0.00 |
| 217.6 | A | 1, -0.04 | 33, -0.44 | 0, 0.00 |
| 219.0 | A | 0, -0.02 | 34, -0.46 | 0, 0.00 |
| 221.8 | A | 1, -0.02 | 30, -0.41 | 0, 0.00 |
| 223.8 | A | 1, -0.04 | 30, -0.43 | 0, 0.00 |
| 224.7 | A | 0, -0.02 | 34, -0.48 | 0, 0.00 |
| 226.3 | A | 1, -0.03 | 35, -0.50 | 0, 0.00 |
| 230.1 | A | 0, -0.02 | 34, -0.50 | 0, 0.00 |
| 232.9 | A | 0, -0.02 | 40, -0.59 | 0, 0.00 |
| 235.6 | A | 0, 0.00 | 49, -0.71 | 0, 0.00 |
| 245.9 | A | 0, 0.00 | 59, -0.91 | 0, 0.00 |

For a small change of mass, or a mode that the element dominates, and unless the mode mixes with a near one of its own symmetry, a shift is close to ω[√(1 − s(1 − m/m′)) − 1], where m and m′ are the two masses and s is the element's share of the kinetic energy. That is exact for a diatomic molecule, and for any mode to first order in the change of mass. For the mode at 150 cm⁻¹ (A) with ⁴¹K that is 150.2 × [√(1 − 0.564 × 0.0455) − 1] = -1.94 cm⁻¹, against -2.18 from the whole matrix. The shifts are harmonic, and leave out the change of volume and the disorder of a mixture of isotopes.

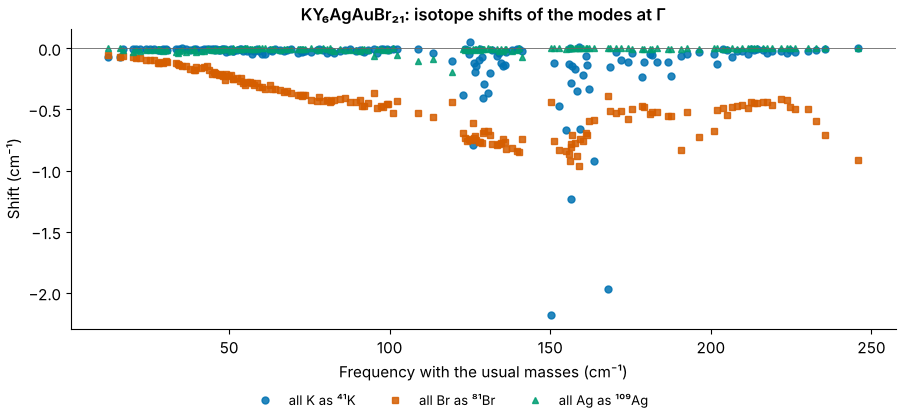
How far each real mode at Γ of ordering F2-2 (P1) moves when all atoms of one element are given another isotope's mass.
